# Bound pairs of defects: Al5N3P2O12, polymorph S1

The nominal charges in Al5N3P2O12 are Al +3, N +5, P -3 and O -2.

Defects of opposite charge attract, and two antisites that undo each other can sit side by side. So the cheapest neutral exchanges or pairs of vacancies were put in one cell and relaxed, the first on its chosen site and the second on the nearest site of its kind. A vacancy near its own interstitial wasn't tried. Such a pair may heal, but where it doesn't it can be much cheaper than the two apart. Such a cell is neutral, but its dipole still meets its images. That is taken away as for two point charges, of the size that the two have when apart, in the static permittivity, and half of it joins the error bar, taken at their nominal charges if those are larger.

The supercell of 88 atoms, the settings of VASP's r²SCAN+rVV10, the formation energy and the crystal's chemical potentials are those of the native point defects. There the perfect cell's energy was −810.6898 eV, and HSE06's band edges gave E_v = 1.509 eV and a gap of 4.68 eV.

## The Al-on-N antisite with the N-on-Al antisite

VASP printed this energy after each step of the relaxation, in eV.

```
   1 F= -.77400643E+03 E0= -.77400643E+03  d E =-.200313E-31
   1 F= -.78851140E+03 E0= -.78851140E+03  d E =-.788511E+03
   2 F= -.79138997E+03 E0= -.79138997E+03  d E =-.791390E+03
   3 F= -.79384930E+03 E0= -.79384930E+03  d E =-.793849E+03
   4 F= -.79604880E+03 E0= -.79604520E+03  d E =-.796049E+03
   1 F= -.79769213E+03 E0= -.79768818E+03  d E =-.789902E-02
   1 F= -.79869766E+03 E0= -.79869766E+03  d E =-.397805E-07
   1 F= -.79905795E+03 E0= -.79905795E+03  d E =-.138566E-06
   1 F= -.79877797E+03 E0= -.79877796E+03  d E =-.897300E-05
   1 F= -.79991643E+03 E0= -.79991643E+03  d E =-.351668E-08
   1 F= -.80029605E+03 E0= -.80029605E+03  d E =-.191324E-06
   1 F= -.80031345E+03 E0= -.80031337E+03  d E =-.158281E-03
   1 F= -.80051610E+03 E0= -.80051591E+03  d E =-.372253E-03
   1 F= -.80034314E+03 E0= -.80034307E+03  d E =-.155110E-03
   1 F= -.80069173E+03 E0= -.80069154E+03  d E =-.383040E-03
   1 F= -.80080552E+03 E0= -.80080505E+03  d E =-.933348E-03
   1 F= -.80074826E+03 E0= -.80074703E+03  d E =-.246069E-02
   1 F= -.80086887E+03 E0= -.80086808E+03  d E =-.156789E-02
   1 F= -.80089979E+03 E0= -.80089868E+03  d E =-.222438E-02
   1 F= -.80089620E+03 E0= -.80089541E+03  d E =-.158822E-02
   1 F= -.80095187E+03 E0= -.80095145E+03  d E =-.840100E-03
   1 F= -.80093864E+03 E0= -.80093852E+03  d E =-.249116E-03
   1 F= -.80108662E+03 E0= -.80108662E+03  d E =-.595637E-28
   1 F= -.80104121E+03 E0= -.80104121E+03  d E =-.123198E-33
   1 F= -.80121132E+03 E0= -.80121132E+03  d E =-.824196E-14
   1 F= -.80135037E+03 E0= -.80135037E+03  d E =-.595368E-13
   1 F= -.80125475E+03 E0= -.80125475E+03  d E =-.248889E-35
   1 F= -.80141435E+03 E0= -.80141435E+03  d E =-.835160E-32
   1 F= -.80139918E+03 E0= -.80139918E+03  d E =-.115390E-34
   1 F= -.80146171E+03 E0= -.80146171E+03  d E =-.375827E-11
   1 F= -.80143820E+03 E0= -.80143820E+03  d E =-.933668E-17
   1 F= -.80147468E+03 E0= -.80147468E+03  d E =-.422455E-22
   1 F= -.80147178E+03 E0= -.80147178E+03  d E =-.275910E-25
   1 F= -.80148415E+03 E0= -.80148415E+03  d E =-.832749E-16
   1 F= -.80147850E+03 E0= -.80147850E+03  d E =-.109563E-30
   1 F= -.80148950E+03 E0= -.80148950E+03  d E =-.282023E-15
   1 F= -.80147865E+03 E0= -.80147865E+03  d E =-.121426E-35
   1 F= -.80149350E+03 E0= -.80149350E+03  d E =-.664448E-21
   1 F= -.80148286E+03 E0= -.80148286E+03  d E =-.138768E-26
   1 F= -.80149634E+03 E0= -.80149634E+03  d E =-.117767E-29
   1 F= -.80148948E+03 E0= -.80148948E+03  d E =-.161831E-22
   1 F= -.80149833E+03 E0= -.80149833E+03  d E =-.478993E-27
```

The relaxation and the second sampling of k took 192 min of wall time on 16 CPU cores.

In the relaxation one of the two exchanged atoms went most of the way back to its own site, so this pair isn't stable on these sites, and has no binding energy.

## The Al vacancy with the P vacancy

The two sites are 3.00 Å apart in the perfect crystal. VASP printed this energy after each step of the relaxation, in eV, and then these last iterations.

```
   1 F= -.75968327E+03 E0= -.75967232E+03  d E =-.219013E-01
   1 F= -.76156832E+03 E0= -.76156004E+03  d E =-.761568E+03
   2 F= -.76332630E+03 E0= -.76332045E+03  d E =-.763326E+03
   3 F= -.76514451E+03 E0= -.76514024E+03  d E =-.765145E+03
   4 F= -.76664834E+03 E0= -.76664551E+03  d E =-.766648E+03
   5 F= -.76789358E+03 E0= -.76788834E+03  d E =-.767894E+03
   6 F= -.76896019E+03 E0= -.76895490E+03  d E =-.768960E+03
   7 F= -.76833657E+03 E0= -.76833041E+03  d E =-.768337E+03
   8 F= -.76915593E+03 E0= -.76915127E+03  d E =-.769156E+03
   9 F= -.76965577E+03 E0= -.76965106E+03  d E =-.769656E+03
  10 F= -.77001158E+03 E0= -.77000729E+03  d E =-.770012E+03
  11 F= -.77026259E+03 E0= -.77026152E+03  d E =-.770263E+03
  12 F= -.77053498E+03 E0= -.77053498E+03  d E =-.770535E+03
  13 F= -.77082675E+03 E0= -.77082675E+03  d E =-.770827E+03
  14 F= -.77105307E+03 E0= -.77105307E+03  d E =-.771053E+03
  15 F= -.77031112E+03 E0= -.77031112E+03  d E =-.770311E+03
  16 F= -.77154083E+03 E0= -.77154083E+03  d E =-.771541E+03
  17 F= -.77134427E+03 E0= -.77134427E+03  d E =-.771344E+03
  18 F= -.77199352E+03 E0= -.77199352E+03  d E =-.771994E+03
  19 F= -.77221189E+03 E0= -.77221189E+03  d E =-.772212E+03
  20 F= -.77130557E+03 E0= -.77130557E+03  d E =-.771306E+03
  21 F= -.77204017E+03 E0= -.77204017E+03  d E =-.772040E+03
  22 F= -.77248173E+03 E0= -.77248173E+03  d E =-.772482E+03
  23 F= -.77280093E+03 E0= -.77280093E+03  d E =-.772801E+03
  24 F= -.77276276E+03 E0= -.77276276E+03  d E =-.772763E+03
  25 F= -.77300026E+03 E0= -.77300026E+03  d E =-.773000E+03
  26 F= -.77312741E+03 E0= -.77312741E+03  d E =-.773127E+03
  27 F= -.77313099E+03 E0= -.77313099E+03  d E =-.773131E+03
  28 F= -.77323801E+03 E0= -.77323801E+03  d E =-.773238E+03
  29 F= -.77318672E+03 E0= -.77318672E+03  d E =-.773187E+03
  30 F= -.77329017E+03 E0= -.77329017E+03  d E =-.773290E+03
  31 F= -.77336325E+03 E0= -.77336325E+03  d E =-.773363E+03
  32 F= -.77341600E+03 E0= -.77341600E+03  d E =-.773416E+03
  33 F= -.77344230E+03 E0= -.77344230E+03  d E =-.773442E+03
  34 F= -.77345360E+03 E0= -.77345360E+03  d E =-.773454E+03
  35 F= -.77347330E+03 E0= -.77347330E+03  d E =-.773473E+03
  36 F= -.77348291E+03 E0= -.77348291E+03  d E =-.773483E+03
  37 F= -.77351317E+03 E0= -.77351317E+03  d E =-.773513E+03
  38 F= -.77351217E+03 E0= -.77351217E+03  d E =-.773512E+03
  39 F= -.77354059E+03 E0= -.77354059E+03  d E =-.773541E+03
  40 F= -.77354033E+03 E0= -.77354033E+03  d E =-.773540E+03
  41 F= -.77356363E+03 E0= -.77356363E+03  d E =-.773564E+03
  42 F= -.77356505E+03 E0= -.77356505E+03  d E =-.773565E+03
  43 F= -.77358311E+03 E0= -.77358311E+03  d E =-.773583E+03
  44 F= -.77358065E+03 E0= -.77358065E+03  d E =-.773581E+03
  45 F= -.77359952E+03 E0= -.77359952E+03  d E =-.773600E+03
  46 F= -.77359255E+03 E0= -.77359255E+03  d E =-.773593E+03
  47 F= -.77361428E+03 E0= -.77361428E+03  d E =-.773614E+03
  48 F= -.77358732E+03 E0= -.77358732E+03  d E =-.773587E+03
  49 F= -.77362471E+03 E0= -.77362471E+03  d E =-.773625E+03
  50 F= -.77363222E+03 E0= -.77363222E+03  d E =-.773632E+03
  51 F= -.77363858E+03 E0= -.77363858E+03  d E =-.773639E+03
  52 F= -.77363816E+03 E0= -.77363816E+03  d E =-.773638E+03
  53 F= -.77365173E+03 E0= -.77365173E+03  d E =-.773652E+03
  54 F= -.77364858E+03 E0= -.77364858E+03  d E =-.773649E+03
  55 F= -.77366209E+03 E0= -.77366209E+03  d E =-.773662E+03
  56 F= -.77365367E+03 E0= -.77365367E+03  d E =-.773654E+03
  57 F= -.77366693E+03 E0= -.77366693E+03  d E =-.773667E+03
  58 F= -.77365302E+03 E0= -.77365302E+03  d E =-.773653E+03
  59 F= -.77367270E+03 E0= -.77367270E+03  d E =-.773673E+03
   1 F= -.77367329E+03 E0= -.77367329E+03  d E =-.318138E-13

       N       E                     dE             d eps       ncg     rms          rms(c)
DAV:   1    -0.773673292581E+03   -0.77367E+03   -0.10641E-05   256   0.503E-03    0.386E-03
DAV:   2    -0.773673292956E+03   -0.37507E-06   -0.21074E-06   256   0.261E-03    0.421E-03
DAV:   3    -0.773673293158E+03   -0.20187E-06   -0.62233E-07   256   0.121E-03
   1 F= -.77367329E+03 E0= -.77367329E+03  d E =-.318138E-13

  free  energy   TOTEN  =      -773.67329316 eV
  energy  without entropy=     -773.67329316  energy(sigma->0) =     -773.67329316
```

With the other k-point the same atoms gave this.

```
   1 F= -.77366146E+03 E0= -.77366146E+03  d E =-.322863E-38
```

Among the native defects, the two relaxed states gave these values.

| State | E_defect − E_perfect (eV) | Far atoms' constant (V) | E_corr (eV) | E_f against the pure elements, at E_F = 0 (eV) |
|---|---|---|---|---|
| Al vacancy at 0 | 13.026 | 0.000 | 0.000 | 6.36 |
| P vacancy at 0 | 15.455 | 0.000 | 0.000 | 6.56 |

The pair's cell lies −773.6733 − (−810.6898) = 37.017 eV from the perfect one, and its largest force ended at 0.201 eV/Å. The relaxation and the second sampling of k took 142 min of wall time on 16 CPU cores. Far apart the two are cheapest at charges 0 and 0, where they cost (13.026) + (0.000) + (15.455) + (0.000) = 28.481 eV, counting each one's difference and its correction. Their binding energy is 28.481 − (37.017) = −8.54 ± 0.10 eV, where a positive value means that they attract. The error bar covers the k-points, the corrections and the three relaxations, and leaves out strain between images and the functional. With the removed atoms returned to their reservoirs, the pair costs 16.37 eV when fixed by the rival phases.

At the undoped crystal's Fermi level at 600 K a lone defect can take another charge. In their lowest charges there, the two cost 7.49 eV when fixed by the rival phases, so against those the neutral pair is bound by −8.87 eV. A charged pair wasn't tried, and could bind more.

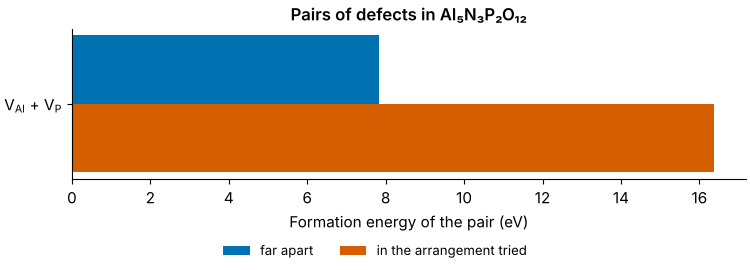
Each neutral pair's formation energy with its two defects far apart, and with the second on the nearest site of its kind to the first one's chosen site, which needn't be the closest pair in the crystal. The difference is their binding energy. A subscript is the site.

One arrangement of each pair was tried: the first defect on its chosen site, and the second on the nearest to that, which needn't be its own best. Another may bind more strongly.
